# Powder patterns and thermal motion: Ba12Mg7Be2As6Cl24, polymorph F1

DFT here is VASP in r²SCAN+rVV10.

The nominal charges in Ba12Mg7Be2As6Cl24 are Ba +2, Mg +2, Be +2, As -3 and Cl -1.

The phonons here are calculated in the learned interatomic potential that was used for the structure search.

A powder pattern is how a laboratory would recognise the phase. The lines' places follow from the cell by Bragg's law, λ = 2d sin θ, and their strengths from the structure factor F = Σ f·exp(−2π² g·U·g)·exp(2πi g·r), summed over the atoms. Here g is the reciprocal vector of length 1/d, r an atom's place, U its tensor of mean square displacements, and f its scattering strength. For X-rays f starts at the atomic number and falls with sin θ/λ, and for neutrons it's a fixed length, which doesn't grow with the atomic number. Both come from standard tables for neutral, natural atoms. The wavelength is set to λ = 1.5406 Å (copper Kα₁) throughout.

Polymorph F1's values are those of ordering F1-1 (P1, 51 atoms) alone. It stands for 100% of the weight at 300 K, which is its own and that of any other orderings that weren't calculated and are assigned to it. It is periodic, so disorder among the sites isn't included.

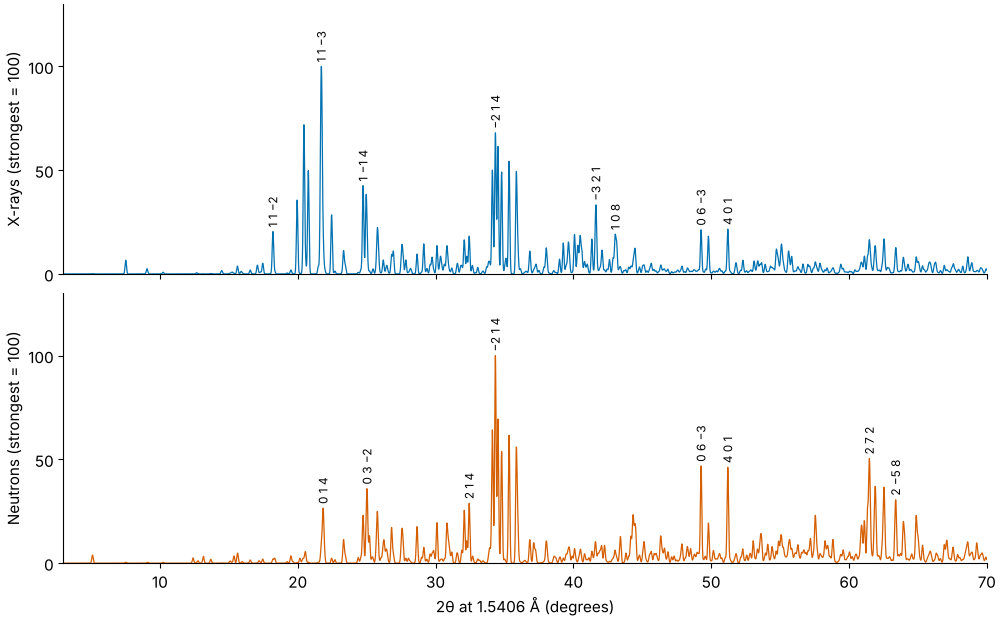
The calculated powder pattern of F1, for X-rays (top) and neutrons (bottom). Lines are given a full width of 0.12°, and some strong peaks are labelled, in the conventional cell of F1, by the reflection that adds the most at their top.

## Polymorph F1

DFT's static cell, in P1, has a = 7.140, b = 11.744 and c = 17.306 Å, with α = 89.5°, β = 86.7° and γ = 89.6°. No thermal expansion could be calculated for it, so that cell is used, and a warm sample's lines would shift.

Its harmonic phonons in the learned potential aren't all real as interpolated, so no thermal factors are applied, and the lines at high angles are too strong.

### The strongest X-ray line, worked through

For −1 2 1, d = 4.3392 Å, so 2θ = 20.45° and sin θ/λ = 0.1152 per Å. Each element's sum is over its atoms in the calculated cell of 51, and holds their phases.

| Element | f (electrons) | Sum, real part | Imaginary part |
| --- | --- | --- | --- |
| Be | 2.86 | −1.764 | −0.182 |
| Mg | 10.16 | 2.542 | 0.531 |
| Cl | 14.75 | 4.256 | 0.485 |
| As | 29.84 | −1.063 | 0.018 |
| Ba | 50.10 | −10.750 | −1.102 |

Adding f times each sum gives |F| = 488.6 electrons. The line's strength is |F|² times the number of equivalent reflections, 2, times the Lorentz and polarisation factor (1 + cos²2θ)/(sin²θ·cos θ) = 60.6. Neutrons have the same form without the factor 1 + cos²2θ.

### Lines

From 2θ = 3.1° to 70°, 627 distinct reflections reach 1% of the strongest for X-rays or for neutrons. These are the 150 strongest. Reflections that overlap are listed apart.

| h k l | d (Å) | 2θ (°) | Equivalents | X-ray F (electrons) | X-ray strength (strongest = 100) | Neutron F (fm) | Neutron strength (strongest = 100) |
| --- | --- | --- | --- | --- | --- | --- | --- |
| 0 1 0 | 11.7436 | 7.52 | 2 | 54.1 | 9.4 | 4.7 | 0.6 |
| 0 1 3 | 5.1894 | 17.07 | 2 | 99.3 | 6.0 | 4.4 | 0.1 |
| 1 −1 2 | 5.0744 | 17.46 | 2 | 112.4 | 7.3 | 22.7 | 2.6 |
| 1 1 −2 | 4.8687 | 18.21 | 2 | 214.4 | 24.5 | 15.2 | 1.1 |
| 1 2 1 | 4.4454 | 19.96 | 2 | 338.2 | 50.4 | 10.7 | 0.4 |
| −1 2 1 | 4.3392 | 20.45 | 2 | 488.6 | 100.0 | 20.8 | 1.6 |
| 0 0 4 | 4.3193 | 20.55 | 2 | 127.2 | 6.7 | 41.3 | 6.3 |
| 1 −1 3 | 4.2735 | 20.77 | 2 | 416.5 | 70.4 | 13.3 | 0.6 |
| 1 2 2 | 4.0978 | 21.67 | 2 | 462.3 | 79.4 | 31.4 | 3.3 |
| 1 1 −3 | 4.0843 | 21.74 | 2 | 518.3 | 99.1 | 57.0 | 10.8 |
| 0 1 4 | 4.0657 | 21.84 | 2 | 228.6 | 19.1 | 98.2 | 31.8 |
| 1 −2 2 | 4.0511 | 21.92 | 2 | 57.7 | 1.2 | 49.6 | 8.1 |
| −1 2 2 | 3.9558 | 22.46 | 2 | 330.0 | 37.6 | 29.0 | 2.6 |
| 0 3 −1 | 3.8103 | 23.33 | 2 | 220.3 | 15.5 | 71.7 | 15.0 |
| 1 −1 4 | 3.5950 | 24.75 | 2 | 459.8 | 59.5 | 106.5 | 29.4 |
| 2 0 0 | 3.5641 | 24.96 | 2 | 422.8 | 49.4 | 81.2 | 16.8 |
| 0 3 −2 | 3.5534 | 25.04 | 2 | 219.8 | 13.3 | 128.5 | 41.9 |
| 2 0 1 | 3.5304 | 25.21 | 2 | 85.4 | 2.0 | 83.9 | 17.6 |
| 0 2 −4 | 3.4643 | 25.69 | 2 | 116.1 | 3.5 | 52.9 | 6.8 |
| 0 0 5 | 3.4554 | 25.76 | 2 | 183.3 | 8.7 | 69.4 | 11.6 |
| 2 0 −1 | 3.4520 | 25.79 | 2 | 263.3 | 17.9 | 90.9 | 19.8 |
| 1 1 −4 | 3.4420 | 25.86 | 2 | 182.9 | 8.6 | 38.7 | 3.6 |
| 1 3 1 | 3.3981 | 26.20 | 2 | 189.3 | 8.9 | 54.2 | 6.8 |
| 2 1 1 | 3.3891 | 26.27 | 2 | 65.4 | 1.1 | 69.9 | 11.3 |
| 2 −1 1 | 3.3728 | 26.40 | 2 | 83.7 | 1.7 | 53.4 | 6.5 |
| 0 1 5 | 3.3231 | 26.81 | 2 | 230.2 | 12.6 | 99.0 | 21.8 |
| −2 1 1 | 3.3075 | 26.94 | 2 | 169.2 | 6.7 | 25.6 | 1.4 |
| 0 1 −5 | 3.3068 | 26.94 | 2 | 188.6 | 8.4 | 42.6 | 4.0 |
| 1 3 2 | 3.2366 | 27.54 | 2 | 237.9 | 12.7 | 69.8 | 10.3 |
| 2 0 −2 | 3.2307 | 27.59 | 2 | 186.4 | 7.8 | 74.3 | 11.6 |
| 1 −3 2 | 3.2020 | 27.84 | 2 | 170.6 | 6.4 | 32.4 | 2.2 |
| −2 1 2 | 3.1126 | 28.66 | 2 | 247.9 | 12.7 | 82.2 | 13.3 |
| 2 0 3 | 3.1106 | 28.68 | 2 | 56.3 | 0.7 | 64.7 | 8.2 |
| 1 −1 5 | 3.0615 | 29.15 | 2 | 319.8 | 20.3 | 71.7 | 9.8 |
| 1 3 3 | 3.0012 | 29.74 | 2 | 229.5 | 10.0 | 52.4 | 5.0 |
| 0 2 5 | 2.9899 | 29.86 | 2 | 112.4 | 2.4 | 63.4 | 7.3 |
| 0 2 −5 | 2.9663 | 30.10 | 2 | 271.1 | 13.6 | 108.8 | 21.2 |
| 1 1 −5 | 2.9415 | 30.36 | 2 | 230.0 | 9.6 | 33.0 | 1.9 |
| 0 4 1 | 2.8988 | 30.82 | 2 | 316.8 | 17.7 | 118.7 | 24.1 |
| 0 4 −1 | 2.8901 | 30.92 | 2 | 178.3 | 5.6 | 63.9 | 6.9 |
| 0 3 −4 | 2.8875 | 30.94 | 2 | 56.5 | 0.6 | 61.7 | 6.5 |
| 0 0 6 | 2.8795 | 31.03 | 2 | 88.1 | 1.4 | 59.2 | 5.9 |
| −2 1 3 | 2.8663 | 31.18 | 2 | 152.1 | 4.0 | 61.6 | 6.3 |
| 0 1 6 | 2.8026 | 31.91 | 2 | 165.9 | 4.5 | 71.9 | 8.3 |
| 0 4 2 | 2.7875 | 32.08 | 2 | 357.1 | 20.6 | 144.8 | 33.3 |
| 0 4 −2 | 2.7721 | 32.27 | 2 | 272.9 | 11.9 | 95.7 | 14.4 |
| 2 1 4 | 2.7574 | 32.44 | 2 | 397.2 | 24.9 | 157.6 | 38.6 |
| −2 2 3 | 2.6395 | 33.94 | 2 | 203.6 | 5.9 | 71.2 | 7.2 |
| 2 −3 0 | 2.6263 | 34.11 | 2 | 84.9 | 1.0 | 70.7 | 7.1 |
| 0 4 3 | 2.6253 | 34.13 | 2 | 699.6 | 69.3 | 236.3 | 79.0 |
| 2 −3 1 | 2.6103 | 34.33 | 2 | 343.5 | 16.5 | 155.1 | 33.7 |
| −2 1 4 | 2.6089 | 34.35 | 2 | 738.0 | 76.1 | 267.5 | 100.0 |
| 0 4 −3 | 2.6061 | 34.38 | 2 | 205.7 | 5.9 | 53.8 | 4.0 |
| 2 3 −1 | 2.5955 | 34.53 | 2 | 786.8 | 85.4 | 258.7 | 92.6 |
| 0 3 −5 | 2.5790 | 34.76 | 2 | 222.9 | 6.8 | 45.9 | 2.9 |
| 0 2 −6 | 2.5761 | 34.80 | 2 | 678.8 | 62.5 | 225.0 | 69.1 |
| 1 1 −6 | 2.5529 | 35.12 | 2 | 239.8 | 7.6 | 10.0 | 0.1 |
| 2 −3 2 | 2.5381 | 35.34 | 2 | 764.6 | 76.7 | 249.2 | 82.4 |
| 2 1 5 | 2.5020 | 35.86 | 2 | 726.3 | 67.0 | 235.2 | 71.4 |
| 2 3 −2 | 2.4953 | 35.96 | 2 | 378.6 | 18.1 | 141.9 | 25.9 |
| 0 4 4 | 2.4384 | 36.83 | 2 | 288.2 | 10.0 | 96.6 | 11.5 |
| 0 1 7 | 2.4198 | 37.12 | 2 | 118.2 | 1.6 | 98.3 | 11.7 |
| −2 1 5 | 2.3648 | 38.02 | 2 | 362.6 | 14.7 | 98.3 | 11.2 |
| 2 3 −3 | 2.3605 | 38.09 | 2 | 207.9 | 4.8 | 74.0 | 6.3 |
| 1 −4 4 | 2.3081 | 38.99 | 2 | 288.2 | 8.8 | 31.5 | 1.1 |
| 1 0 −7 | 2.2924 | 39.27 | 2 | 435.9 | 19.8 | 52.9 | 3.1 |
| 1 4 −4 | 2.2719 | 39.64 | 2 | 361.8 | 13.3 | 46.1 | 2.3 |
| 0 2 −7 | 2.2680 | 39.71 | 2 | 262.2 | 7.0 | 84.8 | 7.7 |
| 1 3 6 | 2.2478 | 40.08 | 2 | 413.2 | 17.0 | 17.8 | 0.3 |
| 2 −4 1 | 2.2477 | 40.08 | 2 | 247.7 | 6.1 | 56.5 | 3.4 |
| 1 5 0 | 2.2354 | 40.31 | 2 | 421.1 | 17.4 | 7.2 | 0.1 |
| 1 −5 0 | 2.2261 | 40.49 | 2 | 443.2 | 19.1 | 59.3 | 3.6 |
| 3 1 −2 | 2.2196 | 40.61 | 2 | 392.4 | 14.9 | 31.4 | 1.0 |
| −1 3 6 | 2.1824 | 41.34 | 2 | 484.7 | 21.8 | 79.9 | 6.4 |
| −2 4 2 | 2.1696 | 41.59 | 2 | 200.3 | 3.7 | 78.7 | 6.1 |
| 3 2 2 | 2.1685 | 41.61 | 2 | 451.9 | 18.7 | 45.4 | 2.0 |
| −3 2 1 | 2.1664 | 41.66 | 2 | 552.6 | 27.9 | 65.4 | 4.2 |
| 2 4 3 | 2.1469 | 42.05 | 2 | 227.9 | 4.6 | 98.2 | 9.3 |
| 1 −4 5 | 2.1452 | 42.09 | 2 | 325.3 | 9.4 | 22.2 | 0.5 |
| 2 −2 6 | 2.1368 | 42.26 | 2 | 169.3 | 2.5 | 108.8 | 11.4 |
| 3 1 −3 | 2.1196 | 42.62 | 2 | 323.8 | 9.1 | 24.7 | 0.6 |
| 1 4 −5 | 2.1074 | 42.88 | 2 | 339.9 | 9.9 | 46.3 | 2.0 |
| 1 0 8 | 2.1002 | 43.03 | 2 | 495.4 | 20.8 | 75.3 | 5.3 |
| 3 −1 4 | 2.0952 | 43.14 | 2 | 486.6 | 20.0 | 62.2 | 3.6 |
| −2 4 3 | 2.0821 | 43.43 | 2 | 191.7 | 3.1 | 113.3 | 11.8 |
| 2 −1 7 | 2.0490 | 44.17 | 2 | 92.2 | 0.7 | 102.0 | 9.2 |
| 2 4 4 | 2.0489 | 44.17 | 2 | 196.2 | 3.1 | 83.4 | 6.2 |
| 2 2 −6 | 2.0421 | 44.32 | 2 | 184.6 | 2.7 | 162.0 | 23.2 |
| 1 3 7 | 2.0401 | 44.37 | 2 | 302.1 | 7.2 | 96.6 | 8.2 |
| 3 3 0 | 2.0375 | 44.43 | 2 | 189.6 | 2.8 | 87.6 | 6.7 |
| 3 3 1 | 2.0361 | 44.46 | 2 | 220.2 | 3.8 | 93.1 | 7.6 |
| 1 0 −8 | 2.0351 | 44.48 | 2 | 353.5 | 9.8 | 75.7 | 5.0 |
| 0 2 8 | 2.0329 | 44.53 | 2 | 152.5 | 1.8 | 123.8 | 13.4 |
| 3 3 2 | 2.0071 | 45.14 | 2 | 194.6 | 2.9 | 86.3 | 6.4 |
| 2 −2 7 | 1.9577 | 46.34 | 2 | 151.6 | 1.6 | 119.5 | 11.7 |
| −2 2 7 | 1.8758 | 48.49 | 2 | 93.3 | 0.6 | 92.7 | 6.5 |
| 0 6 −3 | 1.8481 | 49.27 | 2 | 693.7 | 30.1 | 292.1 | 62.9 |
| 0 2 9 | 1.8295 | 49.80 | 2 | 629.3 | 24.1 | 183.8 | 24.5 |
| 2 5 4 | 1.8173 | 50.16 | 2 | 160.6 | 1.5 | 101.2 | 7.3 |
| 4 0 1 | 1.7830 | 51.19 | 2 | 541.5 | 16.8 | 226.5 | 35.5 |
| 4 0 0 | 1.7820 | 51.22 | 2 | 503.4 | 14.5 | 194.0 | 26.0 |
| −2 2 8 | 1.7249 | 53.05 | 2 | 13.6 | 0.0 | 147.4 | 14.2 |
| −1 6 4 | 1.7230 | 53.11 | 2 | 397.5 | 8.3 | 21.1 | 0.3 |
| −3 3 5 | 1.7147 | 53.39 | 2 | 342.5 | 6.1 | 18.9 | 0.2 |
| 0 5 7 | 1.7092 | 53.57 | 2 | 134.3 | 0.9 | 98.6 | 6.2 |
| 0 1 −10 | 1.7071 | 53.65 | 2 | 18.2 | 0.0 | 133.2 | 11.4 |
| 0 5 −7 | 1.6938 | 54.10 | 2 | 105.8 | 0.6 | 120.6 | 9.2 |
| −2 5 5 | 1.6846 | 54.42 | 2 | 257.1 | 3.3 | 119.5 | 8.9 |
| 3 5 0 | 1.6762 | 54.72 | 2 | 359.1 | 6.3 | 46.6 | 1.3 |
| 3 4 −4 | 1.6731 | 54.83 | 2 | 414.1 | 8.4 | 51.2 | 1.6 |
| 0 7 1 | 1.6713 | 54.89 | 2 | 166.0 | 1.3 | 124.4 | 9.6 |
| 1 4 −8 | 1.6674 | 55.03 | 2 | 328.3 | 5.2 | 104.8 | 6.8 |
| 2 2 9 | 1.6661 | 55.08 | 2 | 229.5 | 2.6 | 104.7 | 6.7 |
| 3 0 −7 | 1.6652 | 55.11 | 2 | 510.5 | 12.6 | 95.4 | 5.6 |
| 0 2 10 | 1.6615 | 55.24 | 2 | 196.5 | 1.9 | 107.2 | 7.0 |
| 1 3 −9 | 1.6518 | 55.59 | 2 | 401.3 | 7.6 | 70.3 | 3.0 |
| 2 −6 3 | 1.6485 | 55.72 | 2 | 183.7 | 1.6 | 121.9 | 9.0 |
| 3 0 8 | 1.6452 | 55.83 | 2 | 436.8 | 9.0 | 94.9 | 5.4 |
| 2 6 −3 | 1.6329 | 56.29 | 2 | 284.9 | 3.7 | 120.4 | 8.6 |
| 4 1 5 | 1.6088 | 57.22 | 2 | 173.7 | 1.3 | 146.1 | 12.3 |
| 2 −6 4 | 1.6010 | 57.52 | 2 | 102.0 | 0.5 | 104.6 | 6.3 |
| −2 5 6 | 1.6000 | 57.56 | 2 | 188.9 | 1.6 | 118.5 | 8.1 |
| −4 1 4 | 1.5997 | 57.57 | 2 | 195.2 | 1.7 | 132.4 | 10.0 |
| 0 5 8 | 1.5970 | 57.68 | 2 | 247.3 | 2.7 | 105.9 | 6.4 |
| 4 3 −2 | 1.5822 | 58.27 | 2 | 77.5 | 0.3 | 112.0 | 7.1 |
| 4 −3 3 | 1.5771 | 58.48 | 2 | 74.9 | 0.2 | 121.9 | 8.3 |
| 2 5 7 | 1.5685 | 58.83 | 2 | 254.9 | 2.7 | 154.9 | 13.3 |
| 2 −5 7 | 1.5503 | 59.59 | 2 | 272.4 | 3.0 | 113.9 | 7.0 |
| 2 7 1 | 1.5204 | 60.88 | 2 | 334.1 | 4.3 | 154.7 | 12.6 |
| −2 5 7 | 1.5152 | 61.11 | 2 | 504.9 | 9.8 | 209.6 | 23.0 |
| 2 5 −7 | 1.5101 | 61.34 | 2 | 459.2 | 8.0 | 217.3 | 24.6 |
| 2 1 −10 | 1.5076 | 61.45 | 2 | 422.2 | 6.7 | 195.1 | 19.7 |
| 2 7 2 | 1.5073 | 61.47 | 2 | 550.4 | 11.5 | 241.3 | 30.2 |
| −2 7 1 | 1.5060 | 61.53 | 2 | 470.0 | 8.3 | 236.0 | 28.8 |
| 4 −2 6 | 1.4994 | 61.83 | 2 | 375.7 | 5.3 | 173.0 | 15.4 |
| 4 2 −5 | 1.4980 | 61.89 | 2 | 558.9 | 11.6 | 228.0 | 26.7 |
| 4 4 3 | 1.4969 | 61.94 | 2 | 439.8 | 7.2 | 211.7 | 23.0 |
| −2 7 2 | 1.4871 | 62.39 | 2 | 353.0 | 4.6 | 130.0 | 8.6 |
| −4 4 2 | 1.4847 | 62.51 | 2 | 559.8 | 11.4 | 235.4 | 28.0 |
| 2 5 8 | 1.4834 | 62.57 | 2 | 592.5 | 12.8 | 204.9 | 21.2 |
| 2 −5 8 | 1.4666 | 63.37 | 2 | 462.9 | 7.6 | 209.0 | 21.7 |
| 4 4 4 | 1.4654 | 63.43 | 2 | 497.8 | 8.8 | 193.5 | 18.6 |
| 2 −1 11 | 1.4549 | 63.93 | 2 | 521.5 | 9.4 | 216.5 | 23.0 |
| −4 4 3 | 1.4529 | 64.03 | 2 | 328.1 | 3.7 | 166.8 | 13.6 |
| 4 −2 7 | 1.4361 | 64.87 | 2 | 431.9 | 6.3 | 183.4 | 16.1 |
| 4 2 −6 | 1.4339 | 64.99 | 2 | 348.6 | 4.1 | 152.8 | 11.2 |
| 2 5 −8 | 1.4270 | 65.34 | 2 | 355.2 | 4.2 | 147.2 | 10.3 |
| 2 1 −11 | 1.3972 | 66.91 | 2 | 380.4 | 4.6 | 140.8 | 9.1 |
| 0 8 4 | 1.3937 | 67.10 | 2 | 193.2 | 1.2 | 117.7 | 6.3 |
| 0 8 5 | 1.3555 | 69.26 | 2 | 214.9 | 1.4 | 157.2 | 10.8 |

## Limits

Texture, absorption, anomalous scattering and diffuse scattering are left out. No thermal factors or expansion could be calculated for F1, since too many of its interpolated phonons in the learned potential are imaginary. Each ordering is periodic, so lines that come only from its order would be weaker, broader or absent in a disordered sample.
